# Growing a film: the amorphous limit and substrates: Si3SnGeO9, polymorph F1

The nominal charges in Si3SnGeO9 are Si +4, Sn +2, Ge +4 and O -2.

Five copies of S1, of 112 atoms each, were melted in the learned potential at 5000 K, which is superheated and no melting point, and held there for 8 ps. Each liquid was relaxed as it stood, and also cooled from 3750 to 1000 K at 85.9 K/ps and then relaxed.

To melt it, the crystal was expanded and heated in steps. The slowest element's mean square displacement in each step, as the median of the five, and then in each held liquid over its second half:
```
1200 K  0.13 Å²
1600 K  0.21 Å²
2000 K  0.22 Å²
2500 K  0.27 Å²
3200 K  1.56 Å²
4000 K  1.74 Å²
5000 K  11.31 Å²
in the liquids: 26.8 40.0 28.1 28.7 28.9 Å²
```

Energies in meV/atom at 0 K. Strongest Bragg peak (S1 has 0.37; above 0.5 not counted as a glass, a test that a recrystallised sample would pass here). Share of the nominal anions bonded to another one.
```
melt  quench   E - E(S1)  V/V(S1)  Bragg peak  paired anions
   1  at once     +295.2     1.20        0.14           0.06
   2  at once     +335.8     1.16        0.14           0.06
   3  at once     +292.8     1.08        0.23           0.00
   4  at once     +247.7     1.04        0.12           0.03
   5  at once     +227.1     1.02        0.14           0.03
   1  cooled       +84.6     1.10        0.14           0.00
   2  cooled      +142.6     1.19        0.13           0.03
   3  cooled      +108.1     1.08        0.16           0.00
   4  cooled       +93.8     1.13        0.23           0.00
   5  cooled       +96.9     1.10        0.14           0.00
at once: 5 glasses, lowest +227.1, mean +279.7, standard deviation 42.9
cooled: 5 glasses, lowest +84.6, mean +105.2, standard deviation 22.5
```

The samples are small and were cooled in picoseconds, so a real amorphous film would lie lower, and the limit is an upper bound. The standard deviation is between melts, and leaves out the error of the potential. Only lattices were compared, with nothing calculated of the interface or of reactions at it. Matches in large cells often arise by chance.

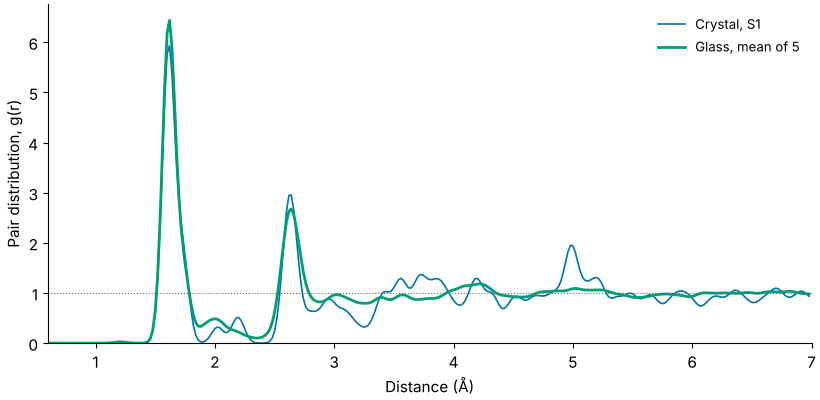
The pair distribution of all atoms in S1 and in the cooled glasses, broadened by 0.05 Å.

Each close polymorph's matches follow. Planes are indexed in the conventional cell on the first line, and a positive strain stretches the film.

```
F1: P-1, a b c 4.986 8.206 19.466, angles 95.3 93.0 92.9, from DFT, at this ordering's positions with shared sites taken as one
substrate  face        film plane  cells, film:substrate  area (Å²)  film's strains (%)
Cu         (1 1 1)     (0 1 0)                      1:18       98.8  +1.55 +0.40
substrates that match: 1 of 29
```

```
F2: P-1, a b c 4.878 8.320 11.036, angles 68.3 86.1 88.1, from DFT, at this ordering's positions with shared sites taken as one
substrate  face        film plane  cells, film:substrate  area (Å²)  film's strains (%)
Pt         (1 1 1)     (0 0 1)                       1:6       40.1  +1.28 -2.38
ZnO        (0 0 0 1)   (0 0 1)                       2:9       81.4  +2.01 -1.68
KTaO3      (1 1 1)     (0 0 1)                       2:3       82.4  +2.65 -1.06
Al2O3      (0 0 0 1)   (0 1 2)                       1:4       78.1  +1.52 -2.71
MgO        (1 1 0)     (0 1 1)                       2:9      111.5  +2.44 +0.63
substrates that match: 5 of 29
```

```
F3: P1, a b c 4.891 8.384 11.073, angles 68.9 88.3 88.8, from DFT, at this ordering's positions with shared sites taken as one
substrate  face        film plane  cells, film:substrate  area (Å²)  film's strains (%)
Pt         (1 1 1)     (0 0 1)                       1:6       40.1  +0.05 -2.25
KTaO3      (1 1 1)     (0 0 1)                       2:3       82.4  +1.40 -0.92
ZnO        (0 0 0 1)   (0 0 1)                       2:9       81.4  +0.77 -1.54
MgAl2O4    (1 1 1)     (0 0 1)                       2:3       84.5  +2.68 +0.33
Al2O3      (0 0 0 1)   (0 1 2)                       1:4       78.1  +0.08 -2.90
SrTiO3     (1 1 1)     (0 1 1)                       2:4      105.2  -1.43 -2.85
substrates that match: 7 of 29, the first 6 shown
```

```
S736: P2_1, a b c 8.230 4.869 11.102, angles 90.0 110.7 90.0, from DFT
substrate  face        film plane  cells, film:substrate  area (Å²)  film's strains (%)
Pt         (1 1 1)     (0 0 1)                       1:6       40.1  +1.26 -1.19
Al2O3      (0 0 0 1)   (0 0 1)                       1:2       39.1  -0.04 -2.46
SrTiO3     (1 1 1)     (0 0 1)                       2:3       78.9  +0.45 -1.98
ZnO        (0 0 0 1)   (0 0 1)                       2:9       81.4  +1.99 -0.48
KTaO3      (1 1 1)     (0 0 1)                       2:3       82.4  +2.63 +0.15
MgAl2O4    (1 1 1)     (1 0 -1)                      2:4      112.6  +1.48 +1.42
substrates that match: 7 of 29, the first 6 shown
```

```
S689: P1, a b c 4.891 8.315 20.808, angles 90.2 93.1 91.8, from DFT
substrate  face        film plane  cells, film:substrate  area (Å²)  film's strains (%)
Pt         (1 1 1)     (0 0 1)                       1:6       40.1  +1.16 -2.49
ZnO        (0 0 0 1)   (0 0 1)                       2:9       81.4  +1.89 -1.79
KTaO3      (1 1 1)     (0 0 1)                       2:3       82.4  +2.53 -1.17
substrates that match: 3 of 29
```

```
S724: P-1, a b c 4.908 8.493 11.066, angles 70.5 89.3 89.1, from DFT
substrate  face        film plane  cells, film:substrate  area (Å²)  film's strains (%)
Pt         (1 1 1)     (0 0 1)                       1:6       40.1  -1.17 -2.65
Au         (1 1 1)     (0 1 1)                       1:8       58.3  +2.40 +1.11
KTaO3      (1 1 1)     (0 0 1)                       2:3       82.4  +0.17 -1.33
MgAl2O4    (1 1 1)     (0 0 1)                       2:3       84.5  +1.44 -0.08
Si         (0 0 1)     (1 0 0)                       1:6       88.6  +1.91 -1.84
ZnO        (0 0 0 1)   (0 0 1)                       2:9       81.4  -0.46 -1.94
substrates that match: 11 of 29, the first 6 shown
```

```
S738: P-1, a b c 4.902 8.340 10.923, angles 70.4 88.6 89.8, from DFT
substrate  face        film plane  cells, film:substrate  area (Å²)  film's strains (%)
Pt         (1 1 1)     (0 0 1)                       1:6       40.1  -0.06 -1.85
ZnO        (0 0 0 1)   (0 0 1)                       2:9       81.4  +0.66 -1.14
KTaO3      (1 1 1)     (0 0 1)                       2:3       82.4  +1.29 -0.52
AlN        (0 0 0 1)   (1 0 0)                      1:10       83.3  -0.99 -1.94
MgAl2O4    (1 1 1)     (0 0 1)                       2:3       84.5  +2.57 +0.74
SrTiO3     (1 1 1)     (0 0 1)                       2:3       78.9  -0.87 -2.64
substrates that match: 8 of 29, the first 6 shown
```

```
S734: P1, a b c 4.920 8.565 10.950, angles 69.3 87.5 87.8, from DFT
substrate  face        film plane  cells, film:substrate  area (Å²)  film's strains (%)
Pt         (1 1 1)     (0 1 1)                       1:8       53.5  -1.04 -2.54
MgAl2O4    (1 1 1)     (0 0 1)                       2:3       84.5  +2.16 -1.80
CaF2       (0 0 1)     (1 0 0)                       1:6       87.9  +2.28 -2.06
Si         (0 0 1)     (1 0 0)                       1:6       88.6  +2.70 -1.66
GaP        (0 0 1)     (1 0 0)                       1:6       88.8  +2.78 -1.58
Cu         (1 1 1)     (1 0 0)                      1:16       87.8  +2.80 -2.60
substrates that match: 9 of 29, the first 6 shown
```

Those substrates' conventional cells, in Å, as relaxed in r²SCAN+rVV10:
```
Cu       Fm-3m     3.561 3.561 3.561
Pt       Fm-3m     3.929 3.929 3.929
ZnO      P6_3mc    3.231 3.231 5.201
KTaO3    Pm-3m     3.982 3.982 3.982
Al2O3    R-3c      4.750 4.750 12.962
MgO      Fm-3m     4.187 4.187 4.187
MgAl2O4  Fd-3m     8.064 8.064 8.064
SrTiO3   Pm-3m     3.897 3.897 3.897
Au       Fm-3m     4.103 4.103 4.103
Si       Fd-3m     5.434 5.434 5.434
AlN      P6_3mc    3.101 3.101 4.969
CaF2     Fm-3m     5.413 5.413 5.413
GaP      F-43m     5.439 5.439 5.439
```
